# Vibrations at the zone centre, in DFT: CsNa5O3, polymorph S1

The nominal charges in CsNa5O3 are Cs +1, Na +1 and O -2.

## The relaxed cell

Frequencies are curvatures of the energy at its minimum, and a low one moves a lot with a small error in the structure. So the cell and the atoms were relaxed again with the settings that give the forces: r²SCAN+rVV10 in our DFT code, with projector-augmented waves up to 500 eV and a mesh of 6×6×2 k-points through Γ. All the runs here are without spin polarisation or spin–orbit coupling. Our DFT code's steps follow, between which the energy can also shift slightly as the basis follows the cell. The aim was forces under 0.004 eV/Å and stresses under 0.01 GPa.

| Step | Energy above the lowest (meV/atom) | Largest force component (eV/Å) | Pressure (GPa) |
| --- | --- | --- | --- |
| 1 | 0.094 | 0.0145 | 0.215 |
| 2 | 0.073 | 0.0545 | 0.081 |
| 3 | 0.023 | 0.0108 | 0.022 |
| 4 | 0.021 | 0.0067 | 0.011 |
| 5 | 0.021 | 0.0002 | 0.000 |
| 6 | 0.000 | 0.0002 | 0.000 |

The volume went from 15.851 to 15.953 Å³ per atom. The total energy at rest is -1648.1807 eV per atom, which compares only with runs of the same build and settings. The space group is P4/nmm and the point group 4/mmm. The gap on this mesh is 2.43 eV. The primitive cell that it returned, averaged over that symmetry, has these vectors, as rows in Å. They fix the Cartesian axes x, y and z of every tensor below:

```
 3.8784   0.0000   0.0000
 0.0000   3.8784   0.0000
 0.0000   0.0000  19.0905
```

These are also the axes a, b and c to which the modes' labels refer.

| Atom | Fractional coordinates in the primitive cell |
| --- | --- |
| O1 | 0.00000 0.50000 0.92830 |
| O2 | 0.50000 0.00000 0.07170 |
| O3 | 0.00000 0.50000 0.64408 |
| O4 | 0.50000 0.00000 0.78474 |
| O5 | 0.00000 0.50000 0.21526 |
| O6 | 0.50000 0.00000 0.35592 |
| Na1 | 0.50000 0.50000 0.85660 |
| Na2 | 0.00000 0.00000 0.14340 |
| Na3 | 0.50000 0.50000 0.00000 |
| Na4 | 0.00000 0.00000 0.00000 |
| Na5 | 0.00000 0.00000 0.85660 |
| Na6 | 0.50000 0.50000 0.71410 |
| Na7 | 0.00000 0.00000 0.71410 |
| Na8 | 0.50000 0.50000 0.14340 |
| Na9 | 0.50000 0.50000 0.28590 |
| Na10 | 0.00000 0.00000 0.28590 |
| Cs1 | 0.50000 0.00000 0.57478 |
| Cs2 | 0.00000 0.50000 0.42522 |

## Displaced cells and force constants

Each atom that symmetry doesn't relate to an earlier one was moved by 0.015 Å, in as many directions as its site's symmetry needs, and in both senses unless symmetry turns one into the other. That takes 14 cells, where there would be 108 without symmetry. Our DFT code returned these energies in eV (at zero smearing) and forces along x, y and z in eV/Å, with the shifts in Å:

```
at rest; energy -29667.253381
O1 0.00000 0.00000 0.00009
O2 0.00000 0.00000 -0.00009
O3 0.00000 0.00000 -0.00001
O4 0.00000 0.00000 -0.00017
O5 0.00000 0.00000 0.00017
O6 0.00000 0.00000 0.00001
Na1 0.00000 0.00000 0.00009
Na2 0.00000 0.00000 -0.00009
Na3 0.00000 0.00000 0.00000
Na4 0.00000 0.00000 0.00000
Na5 0.00000 0.00000 0.00009
Na6 0.00000 0.00000 0.00021
Na7 0.00000 0.00000 0.00021
Na8 0.00000 0.00000 -0.00009
Na9 0.00000 0.00000 -0.00021
Na10 0.00000 0.00000 -0.00021
Cs1 0.00000 0.00000 0.00006
Cs2 0.00000 0.00000 -0.00006

O1 moved by 0.00299 0.00000 0.01470; energy -29667.252522
O1 -0.01378 0.00000 -0.11416
O2 0.00085 0.00000 0.00814
O3 0.00001 0.00000 0.01007
O4 0.00082 0.00000 0.00806
O5 0.00001 0.00000 0.01177
O6 0.00000 0.00000 0.00987
Na1 0.00378 0.00000 0.02779
Na2 0.00004 0.00000 -0.00666
Na3 0.00439 0.00000 0.02840
Na4 0.00194 0.00000 0.02837
Na5 0.00197 0.00000 0.02782
Na6 -0.00003 0.00000 -0.00605
Na7 0.00004 0.00000 -0.00605
Na8 -0.00003 0.00000 -0.00666
Na9 0.00000 0.00000 -0.00563
Na10 0.00000 0.00000 -0.00563
Cs1 0.00000 0.00000 -0.00466
Cs2 0.00000 0.00000 -0.00480

O1 moved by -0.00299 0.00000 -0.01470; energy -29667.252519
O1 0.01378 0.00000 0.11431
O2 -0.00083 0.00000 -0.00835
O3 -0.00001 0.00000 -0.01008
O4 -0.00084 0.00000 -0.00838
O5 -0.00001 0.00000 -0.01140
O6 0.00000 0.00000 -0.00987
Na1 -0.00438 0.00000 -0.02832
Na2 -0.00003 0.00000 0.00646
Na3 -0.00378 0.00000 -0.02769
Na4 -0.00198 0.00000 -0.02772
Na5 -0.00194 0.00000 -0.02829
Na6 0.00003 0.00000 0.00649
Na7 -0.00004 0.00000 0.00649
Na8 0.00003 0.00000 0.00646
Na9 0.00000 0.00000 0.00521
Na10 0.00000 0.00000 0.00521
Cs1 0.00000 0.00000 0.00476
Cs2 0.00000 0.00000 0.00469

O3 moved by 0.00299 0.00000 0.01470; energy -29667.252715
O1 0.00001 0.00000 0.01016
O2 0.00000 0.00000 0.00978
O3 -0.00862 0.00000 -0.08899
O4 0.00092 0.00000 0.00568
O5 0.00000 0.00000 0.01012
O6 0.00003 0.00000 0.00842
Na1 -0.00004 0.00000 -0.00589
Na2 0.00000 0.00000 -0.00505
Na3 0.00000 0.00000 -0.00491
Na4 0.00000 0.00000 -0.00491
Na5 0.00004 0.00000 -0.00589
Na6 0.00560 0.00000 0.03164
Na7 0.00159 0.00000 0.03160
Na8 0.00000 0.00000 -0.00505
Na9 0.00000 0.00000 -0.00502
Na10 0.00000 0.00000 -0.00502
Cs1 0.00038 0.00000 0.02902
Cs2 0.00008 0.00000 -0.00572

O3 moved by -0.00299 0.00000 -0.01470; energy -29667.252720
O1 -0.00001 0.00000 -0.00999
O2 0.00000 0.00000 -0.00997
O3 0.00813 0.00000 0.08806
O4 -0.00089 0.00000 -0.00610
O5 0.00000 0.00000 -0.00977
O6 -0.00003 0.00000 -0.00842
Na1 0.00003 0.00000 0.00605
Na2 0.00000 0.00000 0.00487
Na3 0.00000 0.00000 0.00491
Na4 0.00000 0.00000 0.00491
Na5 -0.00004 0.00000 0.00605
Na6 -0.00493 0.00000 -0.03056
Na7 -0.00163 0.00000 -0.03059
Na8 0.00000 0.00000 0.00487
Na9 0.00000 0.00000 0.00461
Na10 0.00000 0.00000 0.00461
Cs1 -0.00055 0.00000 -0.02918
Cs2 -0.00008 0.00000 0.00561

O4 moved by 0.00299 0.00000 0.01470; energy -29667.252519
O1 0.00084 0.00000 0.00829
O2 0.00001 0.00000 0.01150
O3 0.00090 0.00000 0.00591
O4 -0.01436 0.00000 -0.11409
O5 0.00000 0.00000 0.01163
O6 0.00000 0.00000 0.00995
Na1 0.00193 0.00000 0.02850
Na2 0.00000 0.00000 -0.00580
Na3 0.00004 0.00000 -0.00658
Na4 -0.00003 0.00000 -0.00658
Na5 0.00431 0.00000 0.02854
Na6 0.00200 0.00000 0.02889
Na7 0.00422 0.00000 0.02885
Na8 0.00000 0.00000 -0.00580
Na9 0.00000 0.00000 -0.00566
Na10 0.00000 0.00000 -0.00566
Cs1 0.00015 0.00000 -0.00711
Cs2 0.00000 0.00000 -0.00481

O4 moved by -0.00299 0.00000 -0.01470; energy -29667.252525
O1 -0.00082 0.00000 -0.00814
O2 -0.00001 0.00000 -0.01167
O3 -0.00092 0.00000 -0.00587
O4 0.01440 0.00000 0.11366
O5 0.00000 0.00000 -0.01127
O6 0.00000 0.00000 -0.00994
Na1 -0.00196 0.00000 -0.02767
Na2 0.00000 0.00000 0.00562
Na3 -0.00003 0.00000 0.00656
Na4 0.00003 0.00000 0.00656
Na5 -0.00371 0.00000 -0.02764
Na6 -0.00196 0.00000 -0.02911
Na7 -0.00486 0.00000 -0.02914
Na8 0.00000 0.00000 0.00562
Na9 0.00000 0.00000 0.00524
Na10 0.00000 0.00000 0.00524
Cs1 -0.00015 0.00000 0.00724
Cs2 0.00000 0.00000 0.00471

Na1 moved by 0.00293 0.00293 0.01442; energy -29667.252848
O1 0.00430 0.00190 0.02798
O2 0.00004 -0.00003 -0.00654
O3 -0.00003 0.00004 -0.00586
O4 0.00193 0.00364 0.02700
O5 0.00000 0.00000 -0.00543
O6 0.00000 0.00000 -0.00486
Na1 -0.01149 -0.01080 -0.06938
Na2 0.00000 0.00000 0.00256
Na3 -0.00060 -0.00074 0.01879
Na4 0.00033 0.00033 0.00394
Na5 0.00592 0.00590 -0.02320
Na6 -0.00073 -0.00058 0.01887
Na7 0.00033 0.00033 0.00396
Na8 0.00000 0.00000 0.00273
Na9 0.00000 0.00000 0.00248
Na10 0.00000 0.00000 0.00248
Cs1 0.00000 0.00001 0.00219
Cs2 0.00000 0.00000 0.00228

Na1 moved by -0.00293 -0.00293 -0.01442; energy -29667.252846
O1 -0.00370 -0.00194 -0.02705
O2 -0.00003 0.00003 0.00634
O3 0.00004 -0.00004 0.00585
O4 -0.00189 -0.00423 -0.02810
O5 0.00000 0.00000 0.00578
O6 0.00000 0.00000 0.00487
Na1 0.01082 0.01145 0.06959
Na2 0.00000 0.00000 -0.00274
Na3 0.00056 0.00069 -0.01845
Na4 -0.00032 -0.00032 -0.00395
Na5 -0.00590 -0.00592 0.02339
Na6 0.00077 0.00062 -0.01880
Na7 -0.00034 -0.00035 -0.00354
Na8 0.00000 0.00000 -0.00291
Na9 0.00000 0.00000 -0.00289
Na10 0.00000 0.00000 -0.00289
Cs1 0.00000 -0.00001 -0.00208
Cs2 0.00000 0.00000 -0.00241

Na3 moved by 0.00299 0.00000 0.01470; energy -29667.252844
O1 0.00377 0.00000 0.02775
O2 0.00194 0.00000 0.02831
O3 0.00000 0.00000 -0.00492
O4 0.00003 0.00000 -0.00674
O5 -0.00003 0.00000 -0.00639
O6 0.00000 0.00000 -0.00491
Na1 -0.00057 0.00000 0.01889
Na2 0.00034 0.00000 0.00393
Na3 -0.01107 0.00000 -0.07076
Na4 0.00602 0.00000 -0.02370
Na5 0.00032 0.00000 0.00411
Na6 0.00000 0.00000 0.00294
Na7 0.00000 0.00000 0.00277
Na8 -0.00075 0.00000 0.01907
Na9 0.00000 0.00000 0.00253
Na10 0.00000 0.00000 0.00235
Cs1 0.00000 0.00000 0.00243
Cs2 0.00000 0.00000 0.00232

Na3 moved by -0.00299 0.00000 -0.01470; energy -29667.252843
O1 -0.00439 0.00000 -0.02835
O2 -0.00197 0.00000 -0.02778
O3 0.00000 0.00000 0.00491
O4 -0.00004 0.00000 0.00639
O5 0.00003 0.00000 0.00674
O6 0.00000 0.00000 0.00491
Na1 0.00061 0.00000 -0.01907
Na2 -0.00032 0.00000 -0.00411
Na3 0.01176 0.00000 0.07083
Na4 -0.00603 0.00000 0.02370
Na5 -0.00034 0.00000 -0.00393
Na6 0.00000 0.00000 -0.00253
Na7 0.00000 0.00000 -0.00235
Na8 0.00071 0.00000 -0.01889
Na9 0.00000 0.00000 -0.00294
Na10 0.00000 0.00000 -0.00277
Cs1 0.00000 0.00000 -0.00232
Cs2 0.00000 0.00000 -0.00243

Na6 moved by 0.00293 0.00293 0.01442; energy -29667.252857
O1 -0.00003 0.00004 -0.00606
O2 0.00000 0.00000 -0.00541
O3 0.00483 0.00161 0.03012
O4 0.00192 0.00477 0.02863
O5 0.00000 0.00000 -0.00517
O6 0.00000 0.00000 -0.00472
Na1 -0.00077 -0.00062 0.01910
Na2 0.00000 0.00000 0.00259
Na3 0.00000 0.00000 0.00268
Na4 0.00000 0.00000 0.00251
Na5 0.00035 0.00035 0.00384
Na6 -0.01145 -0.01346 -0.06785
Na7 0.00591 0.00592 -0.02232
Na8 0.00000 0.00000 0.00259
Na9 0.00000 0.00000 0.00233
Na10 0.00000 0.00000 0.00233
Cs1 -0.00075 0.00139 0.01272
Cs2 0.00000 0.00000 0.00209

Na6 moved by -0.00293 -0.00293 -0.01442; energy -29667.252851
O1 0.00003 -0.00004 0.00624
O2 0.00000 0.00000 0.00523
O3 -0.00550 -0.00155 -0.03087
O4 -0.00196 -0.00414 -0.02825
O5 0.00000 0.00000 0.00553
O6 0.00000 0.00000 0.00473
Na1 0.00073 0.00058 -0.01857
Na2 0.00000 0.00000 -0.00277
Na3 0.00000 0.00000 -0.00268
Na4 0.00000 0.00000 -0.00251
Na5 -0.00033 -0.00033 -0.00366
Na6 0.01217 0.01285 0.06811
Na7 -0.00592 -0.00591 0.02275
Na8 0.00000 0.00000 -0.00278
Na9 0.00000 0.00000 -0.00274
Na10 0.00000 0.00000 -0.00274
Cs1 0.00079 -0.00147 -0.01280
Cs2 0.00000 0.00000 -0.00220

Cs1 moved by 0.00299 0.00000 0.01470; energy -29667.252942
O1 0.00000 0.00000 -0.00461
O2 0.00000 0.00000 -0.00482
O3 0.00055 0.00000 0.02920
O4 0.00015 0.00000 -0.00734
O5 0.00000 0.00000 -0.00457
O6 0.00008 0.00000 -0.00564
Na1 0.00000 0.00000 0.00227
Na2 0.00000 0.00000 0.00230
Na3 0.00000 0.00000 0.00237
Na4 0.00000 0.00000 0.00237
Na5 0.00001 0.00000 0.00227
Na6 -0.00080 0.00000 0.01329
Na7 0.00150 0.00000 0.01330
Na8 0.00000 0.00000 0.00230
Na9 0.00000 0.00000 0.00198
Na10 0.00000 0.00000 0.00198
Cs1 -0.00241 0.00000 -0.05922
Cs2 0.00090 0.00000 0.01258

Cs1 moved by -0.00299 0.00000 -0.01470; energy -29667.252942
O1 0.00000 0.00000 0.00481
O2 0.00000 0.00000 0.00466
O3 -0.00039 0.00000 -0.02899
O4 -0.00015 0.00000 0.00702
O5 0.00000 0.00000 0.00495
O6 -0.00009 0.00000 0.00568
Na1 0.00000 0.00000 -0.00210
Na2 0.00000 0.00000 -0.00249
Na3 0.00000 0.00000 -0.00238
Na4 0.00000 0.00000 -0.00238
Na5 -0.00001 0.00000 -0.00210
Na6 0.00077 0.00000 -0.01274
Na7 -0.00141 0.00000 -0.01273
Na8 0.00000 0.00000 -0.00249
Na9 0.00000 0.00000 -0.00240
Na10 0.00000 0.00000 -0.00240
Cs1 0.00227 0.00000 0.05913
Cs2 -0.00097 0.00000 -0.01306
```

The force constants are Φ(iα, jβ) = −ΔF(jβ)/Δu(iα), with the forces at rest taken off. In the first cell the force on O1 changes by -0.11471 eV/Å along its shift, so its spring that way is 0.11471/0.015 = 7.647 eV/Å² from this one sense. The two senses are averaged, and symmetry supplies the other atoms.

An exact Φ is symmetric, and each row sums to zero over the atoms, since moving the whole crystal costs nothing. The raw one is asymmetric by 4.2e-05 eV/Å² in root mean square and 0.00045 at most, and its sums miss zero by up to 0.0067. Both faults were taken out. That repair, weighted by the masses and applied to a mode's eigenvector, measures the mode's noise, which is taken as no less than the root-mean-square asymmetry divided by the mode's mean mass, weighted by the squared displacements. For the lowest mode its size is 4.81e-05 eV/Å²/amu, which is worth 521.47 × √4.81e-05 = 3.6 cm⁻¹. A mode whose frequency is under its own noise can't be told from zero.

Each site's own block of Φ gives the springs that hold it when all other atoms stand still, and the frequencies at which it would rattle alone:

| Site | Atoms | Principal springs (eV/Å²) | Lone frequencies (cm⁻¹) |
| --- | --- | --- | --- |
| O1 | 2 | 4.61 4.61 7.77 | 280 280 363 |
| O3 | 2 | 2.80 2.80 6.02 | 218 218 320 |
| O4 | 2 | 4.81 4.81 7.75 | 286 286 363 |
| Na1 | 4 | 3.80 3.81 4.82 | 212 212 239 |
| Na3 | 2 | 3.82 3.82 4.82 | 213 213 239 |
| Na6 | 4 | 4.03 4.49 4.72 | 218 230 236 |
| Cs1 | 2 | 0.78 0.78 4.03 | 40 40 91 |

## The modes

Dividing Φ by the square roots of the two masses gives the dynamical matrix, whose eigenvalues are the squared frequencies. Three are the crystal's rigid translations, which leaves 51 optical modes. The matrix was first split by the point group's representations, so that each mode has a label however close two frequencies lie. By symmetry the optical modes are 6A1g + 3B1g + 9Eg, allowed in Raman spectra alone; 6A2u + 8Eu, allowed in infrared spectra alone; 2B2u, allowed in neither.

For the highest mode the eigenvalue is 0.7209 eV/Å²/amu, and 521.47 × √0.7209 = 442.7 cm⁻¹. These are transverse frequencies, without the field of a long polar wave. The number of atoms that take part is the inverse of the sum of the squares of their shares of the kinetic energy.

| Mode | cm⁻¹ | THz | Symmetry | Allowed in | Atoms taking part | Kinetic energy and motion |
| --- | --- | --- | --- | --- | --- | --- |
| 1 | 37.3 | 1.12 | Eu | infrared | 6.3 | Cs 53%, Na 35% |
| 2 | 39.6 | 1.19 | Eg | Raman | 4.3 | Cs 67%, Na 23% |
| 3 | 57.2 | 1.71 | Eg | Raman | 10.7 | Na 47%, Cs 33%, O 20% |
| 4 | 58.1 | 1.74 | A1g | Raman | 4.0 | Cs 70%, Na 19% |
| 5 | 81.3 | 2.44 | Eu | infrared | 10.4 | Na 73%, O 26% |
| 6 | 82.8 | 2.48 | A2u | infrared | 7.0 | Cs 48%, Na 36%, O 16% |
| 7 | 109.2 | 3.27 | Eg | Raman | 8.7 | Na 84%, O 16% |
| 8 | 128.7 | 3.86 | B1g | Raman | 8.2 | Na 100% |
| 9 | 129.4 | 3.88 | Eu | infrared | 7.1 | Na 95% |
| 10 | 136.3 | 4.09 | A1g | Raman | 12.3 | Na 54%, Cs 26%, O 20% |
| 11 | 159.0 | 4.77 | B2u | silent | 8.0 | Na 100% |
| 12 | 183.9 | 5.51 | A2u | infrared | 11.8 | Na 61%, O 33% |
| 13 | 194.1 | 5.82 | B1g | Raman | 6.0 | Na 100% |
| 14 | 223.7 | 6.71 | B2u | silent | 8.0 | Na 100% |
| 15 | 233.6 | 7.00 | Eu | infrared | 5.9 | O 57%, Na 43% |
| 16 | 233.9 | 7.01 | Eg | Raman | 5.9 | O 57%, Na 43% |
| 17 | 242.2 | 7.26 | B1g | Raman | 8.0 | Na 100% |
| 18 | 243.7 | 7.31 | A1g | Raman | 12.3 | Na 64%, O 33% |
| 19 | 250.1 | 7.50 | Eg | Raman | 5.9 | Na 98% |
| 20 | 255.9 | 7.67 | Eu | infrared | 5.1 | Na 92% |
| 21 | 259.4 | 7.78 | Eg | Raman | 7.5 | Na 78%, O 22% |
| 22 | 279.8 | 8.39 | Eu | infrared | 7.0 | Na 68%, O 32%; stretches Na–O |
| 23 | 279.9 | 8.39 | Eg | Raman | 7.0 | Na 68%, O 32%; stretches Na–O |
| 24 | 282.3 | 8.46 | A2u | infrared | 8.5 | O 52%, Na 48% |
| 25 | 305.3 | 9.15 | Eu | infrared | 3.6 | O 75%, Na 25%; stretches Na–O |
| 26 | 308.6 | 9.25 | Eg | Raman | 4.3 | O 73%, Na 27%; stretches Na–O |
| 27 | 315.9 | 9.47 | Eu | infrared | 4.1 | O 70%, Na 30%; stretches Na–O |
| 28 | 316.3 | 9.48 | Eg | Raman | 4.7 | O 69%, Na 31%; stretches Na–O |
| 29 | 323.0 | 9.68 | A2u | infrared | 12.2 | Na 60%, O 39%; stretches Na–O |
| 30 | 354.3 | 10.62 | A1g | Raman | 6.1 | O 94%; stretches Na–O |
| 31 | 383.8 | 11.51 | A2u | infrared | 6.3 | O 72%, Na 27%; stretches Na–O |
| 32 | 405.9 | 12.17 | A1g | Raman | 7.4 | O 70%, Na 30%; stretches Na–O |
| 33 | 431.1 | 12.92 | A2u | infrared | 6.4 | O 72%, Na 28%; stretches Na–O |
| 34 | 442.7 | 13.27 | A1g | Raman | 6.3 | O 73%, Na 27%; stretches Na–O |

The eigenvectors of the lowest and highest modes follow, weighted by mass and of unit length, with one partner of any degenerate set:

| Atom | 37 cm⁻¹ (Eu) | 40 cm⁻¹ (Eg) | 57 cm⁻¹ (Eg) | 431 cm⁻¹ (A2u) | 443 cm⁻¹ (A1g) |
| --- | --- | --- | --- | --- | --- |
| O1 | 0.058 0.177 0.000 | 0.033 -0.041 0.000 | 0.015 -0.083 0.000 | 0.000 0.000 0.504 | 0.000 0.000 -0.281 |
| O2 | 0.058 0.177 0.000 | -0.033 0.041 0.000 | -0.015 0.083 0.000 | 0.000 0.000 0.504 | 0.000 0.000 0.281 |
| O3 | 0.030 0.091 0.000 | 0.105 -0.134 0.000 | 0.041 -0.226 0.000 | 0.000 0.000 -0.206 | 0.000 0.000 -0.159 |
| O4 | 0.041 0.125 0.000 | 0.087 -0.110 0.000 | 0.035 -0.193 0.000 | 0.000 0.000 -0.247 | 0.000 0.000 -0.509 |
| O5 | 0.041 0.125 0.000 | -0.087 0.110 0.000 | -0.035 0.193 0.000 | 0.000 0.000 -0.247 | 0.000 0.000 0.509 |
| O6 | 0.030 0.091 0.000 | -0.105 0.134 0.000 | -0.041 0.226 0.000 | 0.000 0.000 -0.206 | 0.000 0.000 0.159 |
| Na1 | 0.065 0.191 0.000 | 0.073 -0.106 0.000 | 0.034 -0.213 0.000 | 0.000 0.000 -0.050 | 0.000 0.000 0.204 |
| Na2 | 0.065 0.191 0.000 | -0.073 0.106 0.000 | -0.034 0.213 0.000 | 0.000 0.000 -0.050 | 0.000 0.000 -0.204 |
| Na3 | 0.075 0.229 0.000 | 0.007 0.008 0.000 | 0.003 0.017 0.000 | 0.000 0.000 -0.291 | 0.000 0.000 0.000 |
| Na4 | 0.075 0.229 0.000 | -0.007 -0.008 0.000 | -0.003 -0.017 0.000 | 0.000 0.000 -0.291 | 0.000 0.000 0.000 |
| Na5 | 0.062 0.199 0.000 | 0.083 -0.092 0.000 | 0.039 -0.186 0.000 | 0.000 0.000 -0.050 | 0.000 0.000 0.204 |
| Na6 | 0.043 0.101 0.000 | 0.127 -0.159 0.000 | 0.055 -0.239 0.000 | 0.000 0.000 0.163 | 0.000 0.000 0.164 |
| Na7 | 0.033 0.132 0.000 | 0.126 -0.162 0.000 | 0.044 -0.302 0.000 | 0.000 0.000 0.163 | 0.000 0.000 0.164 |
| Na8 | 0.062 0.199 0.000 | -0.083 0.092 0.000 | -0.039 0.186 0.000 | 0.000 0.000 -0.050 | 0.000 0.000 -0.204 |
| Na9 | 0.033 0.132 0.000 | -0.126 0.162 0.000 | -0.044 0.302 0.000 | 0.000 0.000 0.163 | 0.000 0.000 -0.164 |
| Na10 | 0.043 0.101 0.000 | -0.127 0.159 0.000 | -0.055 0.239 0.000 | 0.000 0.000 0.163 | 0.000 0.000 -0.164 |
| Cs1 | -0.160 -0.491 0.000 | 0.357 -0.453 0.000 | -0.073 0.401 0.000 | 0.000 0.000 0.009 | 0.000 0.000 0.003 |
| Cs2 | -0.160 -0.491 0.000 | -0.357 0.453 0.000 | 0.073 -0.401 0.000 | 0.000 0.000 0.009 | 0.000 0.000 -0.003 |

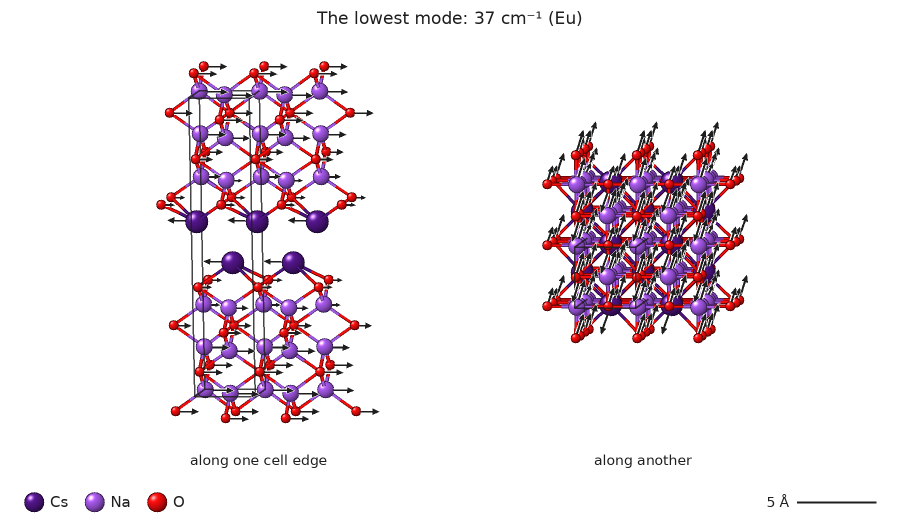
The lowest mode of polymorph S1 of CsNa5O3, at 37 cm⁻¹ (Eu). Its kinetic energy and motion: Cs 53%, Na 35%. One of its partners is drawn. The arrows give the atoms' displacements, much enlarged and seen along two edges of the cell. Those under 15% of the largest are left out.

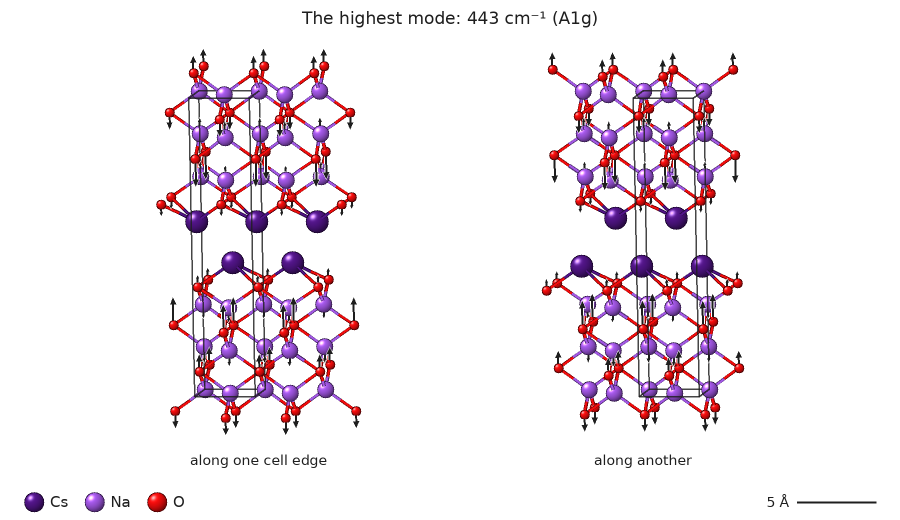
The highest mode of polymorph S1 of CsNa5O3, at 443 cm⁻¹ (A1g). Its kinetic energy and motion: O 73%, Na 27%; stretches Na–O. The arrows give the atoms' displacements, much enlarged and seen along two edges of the cell. Those under 15% of the largest are left out.

## Convergence and error bars

To test the settings, a mode was frozen in, by 0.03 Å for the atom that moves most, in both senses. The table has its normal coordinate Q in Å √amu, and the returned forces projected on it, in eV/(Å √amu). The frequency is 521.47 times the root of (F₋ − F₊)/2Q.

| Mode | k-mesh | Cutoff (eV) | Q | F₊ | F₋ | cm⁻¹ |
| --- | --- | --- | --- | --- | --- | --- |
| 37 cm⁻¹ (Eu) | 6×6×2 | 500 | 0.59622 | -0.003022 | 0.003022 | 37.12 |
| 37 cm⁻¹ (Eu) | 9×9×2 | 500 | 0.59622 | -0.003022 | 0.003022 | 37.13 |
| 37 cm⁻¹ (Eu) | 6×6×2 | 650 | 0.59622 | -0.003039 | 0.003039 | 37.23 |
| 443 cm⁻¹ (A1g) | 6×6×2 | 500 | 0.23572 | -0.170020 | 0.169616 | 442.61 |
| 443 cm⁻¹ (A1g) | 9×9×2 | 500 | 0.23572 | -0.170018 | 0.169607 | 442.60 |
| 443 cm⁻¹ (A1g) | 6×6×2 | 650 | 0.23572 | -0.170113 | 0.169589 | 442.65 |

So the mode at 37 cm⁻¹ (Eu) moves by 0.00 for the finer mesh, 0.10 for the higher cutoff, 0.20 for freezing the mode in place of single atoms and 0.17 for the noise in the force constants, which add in quadrature to ±0.3 cm⁻¹.

So the mode at 443 cm⁻¹ (A1g) moves by 0.01 for the finer mesh, 0.04 for the higher cutoff, 0.14 for freezing the mode in place of single atoms and 0.00 for the noise in the force constants, which add in quadrature to ±0.2 cm⁻¹.

The error bars are numerical, and rounded up. They leave out the functional's own error, which is usually the larger, and all effects of temperature.

## Against the learned potential

The search for structures calculated the same modes in its learned interatomic potential, which is neither PET-MAD nor PET-OMat, and returned the frequencies in the last column.

| Place | DFT (cm⁻¹) | Potential (cm⁻¹) |
| --- | --- | --- |
| 1 | 37 | 36 |
| 2 | 37 | 36 |
| 3 | 40 | 39 |
| 4 | 40 | 39 |
| 5 | 57 | 56 |
| 6 | 57 | 56 |
| 7 | 58 | 60 |
| 8 | 81 | 81 |
| 9 | 81 | 81 |
| 10 | 83 | 83 |
| 11 | 109 | 107 |
| 12 | 109 | 107 |
| 13 | 129 | 124 |
| 14 | 129 | 125 |
| 15 | 129 | 125 |
| 16 | 136 | 137 |
| 17 | 159 | 155 |
| 18 | 184 | 185 |
| 19 | 194 | 190 |
| 20 | 224 | 220 |
| 21 | 234 | 231 |
| 22 | 234 | 232 |
| 23 | 234 | 232 |
| 24 | 234 | 232 |
| 25 | 242 | 239 |
| 26 | 244 | 245 |
| 27 | 250 | 248 |
| 28 | 250 | 249 |
| 29 | 256 | 256 |
| 30 | 256 | 256 |
| 31 | 259 | 262 |
| 32 | 259 | 262 |
| 33 | 280 | 274 |
| 34 | 280 | 274 |
| 35 | 280 | 274 |
| 36 | 280 | 274 |
| 37 | 282 | 281 |
| 38 | 305 | 297 |
| 39 | 305 | 298 |
| 40 | 309 | 301 |
| 41 | 309 | 301 |
| 42 | 316 | 308 |
| 43 | 316 | 308 |
| 44 | 316 | 308 |
| 45 | 316 | 308 |
| 46 | 323 | 321 |
| 47 | 354 | 356 |
| 48 | 384 | 387 |
| 49 | 406 | 409 |
| 50 | 431 | 438 |
| 51 | 443 | 451 |

Paired in order of frequency, the learned potential's 51 optical modes differ from DFT's by 4 cm⁻¹ in root mean square, and by 9 at most. Above 100 cm⁻¹ the potential is 1.1% lower at the median. Its lowest is 36 cm⁻¹ and its highest 451. Each method is on its own relaxed cell.

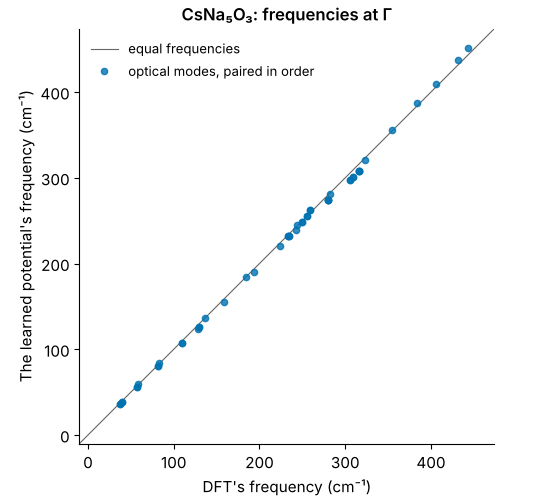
The optical frequencies at Γ of polymorph S1 of CsNa5O3, in the learned potential against DFT, paired in order of frequency and not by symmetry. An imaginary frequency is drawn as negative.

```
Our DFT code, r²SCAN+rVV10, a relaxation of the cell and the atoms: 18 atoms (P4/nmm at rest), 6×6×2 k-points, 500 eV, 9 s on one NVIDIA H100 GPU
Our DFT code, r²SCAN+rVV10, the forces and stress at rest: 18 atoms (P4/nmm at rest), 6×6×2 k-points, 500 eV, 3 s on one NVIDIA H100 GPU
Our DFT code, r²SCAN+rVV10, the forces of a displaced cell: 18 atoms (P4/nmm at rest), 6×6×2 k-points, 500 eV, 3 s (median of 14 runs) on one NVIDIA H100 GPU
Our DFT code, r²SCAN+rVV10, the forces of a frozen mode: 18 atoms (P4/nmm at rest), 6×6×2 k-points, 500 eV, 3 s (median of 4 runs) on one NVIDIA H100 GPU
Our DFT code, r²SCAN+rVV10, the forces of a frozen mode: 18 atoms (P4/nmm at rest), 9×9×2 k-points, 500 eV, 3 s (median of 4 runs) on one NVIDIA H100 GPU
Our DFT code, r²SCAN+rVV10, the forces of a frozen mode: 18 atoms (P4/nmm at rest), 6×6×2 k-points, 650 eV, 4 s (median of 4 runs) on one NVIDIA H100 GPU
```

## Limits

Only Γ was calculated, so these modes say nothing of distortions that enlarge the cell. They are harmonic, at 0 K.
